# Inelastic neutron scattering: K4TlSb6AuO18, polymorph F1

The nominal charges in K4TlSb6AuO18 are K +1, Tl +1, Sb +5, Au +1 and O -2.

The phonons here are calculated in the learned interatomic potential that was used for the structure search.

A neutron that creates a phonon loses that phonon's energy, so the scattering at each momentum transfer Q maps the spectrum. For one mode of angular frequency ω and eigenvector e, the strength is |Σ b·exp(−Q·U·Q/2)·(Q·e)/√m|²·(n + 1)·ħ/(2ω). Σ runs over the primitive cell's N atoms, b is the natural element's coherent scattering length in pymatgen's table, U the atom's mean square displacement, m its mass and n the mode's occupation. The dynamical matrix is taken at Q with the atoms' positions in its phases, so e already holds the phase factor through which the atoms interfere. S(Q, E) is the sum of the strengths in an energy bin, averaged over the directions of Q, and divided by N and by the bin's width. Modes under 0.1 THz are left out.

Polymorph F1 is an ensemble of orderings. This covers ordering F1-14 (P1, 60 atoms), ordering F1-3 (P1, 60 atoms) and ordering F1-37 (P1, 60 atoms), which stand for 64%, 26% and 9% of its weight at 300 K, each for itself and for any uncalculated orderings that are assigned to it.

## Ordering F1-14

The phonons are the learned potential's, from a supercell of 2940 atoms. In each of 40 shells of Q, 0.25 1/Å thick, 100 vectors were drawn at random. The table gives S(Q, E) in thousandths of fm² per meV and atom, averaged over ranges of Q in 1/Å. Empty rows are skipped. Below the optical modes the scattering comes from few of the vectors, and is the least sure. Warming fills the low modes, but its thermal factor also weakens every one-phonon line, so the warm spectrum can lie under the cold one at high energies.

| Energy (meV) | 20 K, Q 0 to 2 | 20 K, Q 2 to 4 | 20 K, Q 4 to 6 | 20 K, Q 6 to 8 | 20 K, Q 8 to 10 | 300 K, Q 2 to 10 |
| --- | --- | --- | --- | --- | --- | --- |
| 0.0 to 2.4 | 0.3 | 2.9 | 8.5 | 28.2 | 24.6 | 124.9 |
| 2.4 to 4.9 | 0.9 | 9.7 | 28.6 | 52.4 | 81.6 | 167.3 |
| 4.9 to 7.3 | 2.0 | 21.3 | 54.5 | 106.8 | 155.0 | 247.3 |
| 7.3 to 9.7 | 1.6 | 20.0 | 47.4 | 96.4 | 137.0 | 183.0 |
| 9.7 to 12.1 | 1.5 | 16.8 | 39.3 | 78.1 | 113.2 | 125.4 |
| 12.1 to 14.6 | 0.9 | 13.1 | 30.0 | 61.0 | 85.9 | 81.7 |
| 14.6 to 17.0 | 0.9 | 11.6 | 27.3 | 52.7 | 73.3 | 61.9 |
| 17.0 to 19.4 | 0.8 | 8.8 | 20.9 | 42.2 | 58.3 | 44.4 |
| 19.4 to 21.9 | 1.3 | 11.8 | 30.7 | 56.2 | 81.4 | 55.9 |
| 21.9 to 24.3 | 0.8 | 6.2 | 15.4 | 29.0 | 41.8 | 27.6 |
| 24.3 to 26.7 | 1.2 | 11.2 | 30.2 | 53.8 | 77.0 | 47.2 |
| 26.7 to 29.1 | 1.9 | 17.5 | 43.7 | 78.7 | 115.6 | 68.1 |
| 29.1 to 31.6 | 1.7 | 15.4 | 40.3 | 67.8 | 98.2 | 56.8 |
| 31.6 to 34.0 | 1.6 | 13.1 | 33.7 | 65.2 | 87.4 | 49.0 |
| 34.0 to 36.4 | 1.9 | 12.6 | 32.4 | 60.9 | 82.6 | 45.2 |
| 36.4 to 38.8 | 0.8 | 6.3 | 14.9 | 28.1 | 43.2 | 21.5 |
| 38.8 to 41.3 | 0.3 | 2.8 | 7.1 | 12.8 | 21.3 | 9.7 |
| 41.3 to 43.7 | 0.8 | 6.4 | 17.1 | 30.3 | 41.5 | 21.0 |
| 43.7 to 46.1 | 0.6 | 3.2 | 7.6 | 14.5 | 21.1 | 9.9 |
| 46.1 to 48.6 | 1.1 | 6.4 | 14.0 | 26.0 | 39.2 | 18.0 |
| 48.6 to 51.0 | 0.1 | 0.6 | 1.5 | 2.7 | 5.0 | 2.0 |
| 58.3 to 60.7 | 0.2 | 3.1 | 8.5 | 13.8 | 21.0 | 9.8 |
| 60.7 to 63.1 | 0.4 | 6.3 | 16.9 | 32.1 | 43.3 | 20.6 |
| 63.1 to 65.6 | 0.5 | 6.5 | 17.5 | 30.4 | 45.3 | 20.6 |
| 65.6 to 68.0 | 0.8 | 9.9 | 25.9 | 45.3 | 69.5 | 31.1 |
| 68.0 to 70.4 | 0.9 | 9.7 | 25.4 | 43.4 | 68.1 | 30.0 |
| 70.4 to 72.8 | 0.7 | 5.9 | 15.4 | 26.9 | 42.3 | 18.3 |
| 72.8 to 75.3 | 0.8 | 5.4 | 13.6 | 22.9 | 37.7 | 16.0 |
| 75.3 to 77.7 | 1.0 | 5.1 | 13.2 | 23.1 | 35.2 | 15.3 |
| 77.7 to 80.1 | 0.4 | 1.9 | 4.8 | 7.8 | 13.5 | 5.6 |
| 80.1 to 82.6 | 1.3 | 6.2 | 16.2 | 29.5 | 47.8 | 19.8 |
| 82.6 to 85.0 | 3.1 | 11.7 | 31.9 | 59.9 | 90.4 | 38.4 |
| 85.0 to 87.4 | 2.0 | 7.1 | 19.9 | 33.7 | 53.9 | 22.5 |
| 87.4 to 89.8 | 0.2 | 1.0 | 2.6 | 5.5 | 8.1 | 3.4 |
| 89.8 to 92.3 | 0.6 | 2.6 | 7.0 | 13.3 | 20.9 | 8.7 |
| 92.3 to 94.7 | 0.0 | 0.2 | 0.4 | 0.8 | 1.3 | 0.5 |

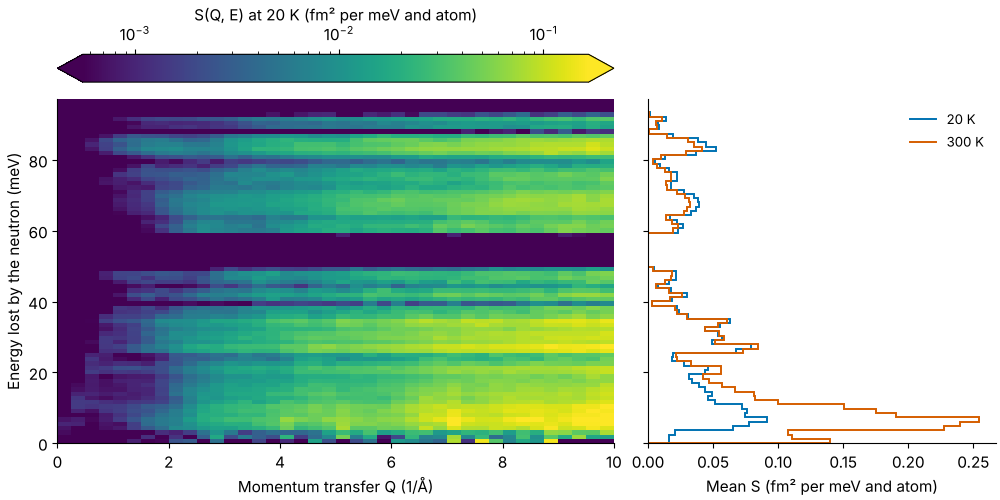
The coherent one-phonon scattering by a powder of ordering F1-14 at 20 K (left, on a logarithmic scale), and its mean over Q from 2 to 10 1/Å at two temperatures (right). The speckle comes from sampling 100 vectors in each shell of Q.

These are the peaks of the mean spectrum at 20 K. A peak is a bin, 1.21 meV wide, that stands over three combined standard errors above the dip between it and any higher one. The search starts after the first bin that lies wholly above 0.1 THz, and at most the ten highest are listed.

| Energy (meV) | THz | S (fm² per meV and atom) | Standard error of S over ten batches of directions |
| --- | --- | --- | --- |
| 6.7 | 1.61 | 0.0915 | ±0.0026 |
| 21.2 | 5.14 | 0.0461 | ±0.0005 |
| 27.3 | 6.60 | 0.0789 | ±0.0010 |
| 29.7 | 7.19 | 0.0568 | ±0.0009 |
| 34.6 | 8.37 | 0.0632 | ±0.0008 |
| 41.9 | 10.13 | 0.0297 | ±0.0005 |
| 61.3 | 14.82 | 0.0271 | ±0.0007 |
| 67.4 | 16.29 | 0.0389 | ±0.0005 |
| 74.7 | 18.05 | 0.0223 | ±0.0004 |
| 83.2 | 20.11 | 0.0520 | ±0.0006 |

## Ordering F1-3

The phonons are the learned potential's, from a supercell of 2940 atoms. In each of 40 shells of Q, 0.25 1/Å thick, 100 vectors were drawn at random. The table gives S(Q, E) in thousandths of fm² per meV and atom, averaged over ranges of Q in 1/Å. Empty rows are skipped. Below the optical modes the scattering comes from few of the vectors, and is the least sure. Warming fills the low modes, but its thermal factor also weakens every one-phonon line, so the warm spectrum can lie under the cold one at high energies.

| Energy (meV) | 20 K, Q 0 to 2 | 20 K, Q 2 to 4 | 20 K, Q 4 to 6 | 20 K, Q 6 to 8 | 20 K, Q 8 to 10 | 300 K, Q 2 to 10 |
| --- | --- | --- | --- | --- | --- | --- |
| 0.0 to 2.4 | 0.3 | 2.7 | 25.9 | 15.8 | 25.1 | 151.9 |
| 2.4 to 4.8 | 0.7 | 7.3 | 22.4 | 39.4 | 63.9 | 142.4 |
| 4.8 to 7.3 | 2.3 | 23.5 | 58.7 | 113.8 | 166.2 | 264.5 |
| 7.3 to 9.7 | 1.6 | 20.3 | 48.2 | 98.3 | 134.7 | 185.7 |
| 9.7 to 12.1 | 1.5 | 17.6 | 40.5 | 83.1 | 118.2 | 132.9 |
| 12.1 to 14.5 | 0.9 | 12.2 | 28.0 | 56.9 | 82.7 | 78.9 |
| 14.5 to 17.0 | 0.8 | 11.2 | 26.7 | 51.2 | 71.3 | 60.7 |
| 17.0 to 19.4 | 0.7 | 8.6 | 20.4 | 40.7 | 57.7 | 44.2 |
| 19.4 to 21.8 | 1.2 | 11.3 | 29.3 | 55.0 | 77.1 | 54.5 |
| 21.8 to 24.2 | 0.8 | 7.1 | 16.8 | 31.5 | 45.8 | 30.4 |
| 24.2 to 26.6 | 1.1 | 10.8 | 29.0 | 51.1 | 75.3 | 46.4 |
| 26.6 to 29.1 | 1.9 | 17.0 | 43.4 | 76.7 | 111.0 | 67.0 |
| 29.1 to 31.5 | 1.7 | 14.9 | 37.9 | 66.8 | 96.9 | 56.3 |
| 31.5 to 33.9 | 1.6 | 13.5 | 34.5 | 65.3 | 88.6 | 50.7 |
| 33.9 to 36.3 | 2.0 | 13.2 | 34.9 | 65.8 | 88.9 | 49.5 |
| 36.3 to 38.8 | 0.9 | 6.7 | 15.9 | 30.2 | 46.2 | 23.4 |
| 38.8 to 41.2 | 0.3 | 2.4 | 6.6 | 11.5 | 18.1 | 8.7 |
| 41.2 to 43.6 | 0.8 | 6.6 | 17.4 | 30.5 | 44.0 | 22.0 |
| 43.6 to 46.0 | 0.6 | 3.5 | 8.3 | 15.8 | 23.5 | 11.0 |
| 46.0 to 48.5 | 1.1 | 6.0 | 13.2 | 24.8 | 37.5 | 17.3 |
| 48.5 to 50.9 | 0.2 | 1.0 | 2.5 | 4.4 | 7.2 | 3.2 |
| 58.1 to 60.6 | 0.1 | 2.1 | 5.8 | 9.6 | 14.7 | 6.9 |
| 60.6 to 63.0 | 0.4 | 7.1 | 19.2 | 34.7 | 48.2 | 23.2 |
| 63.0 to 65.4 | 0.4 | 5.4 | 14.4 | 26.2 | 37.3 | 17.5 |
| 65.4 to 67.8 | 0.9 | 10.9 | 29.6 | 51.0 | 78.0 | 35.4 |
| 67.8 to 70.3 | 0.9 | 9.6 | 24.6 | 43.1 | 67.1 | 29.9 |
| 70.3 to 72.7 | 0.7 | 5.9 | 15.2 | 26.2 | 40.4 | 18.0 |
| 72.7 to 75.1 | 0.7 | 4.9 | 12.7 | 21.7 | 36.7 | 15.5 |
| 75.1 to 77.5 | 1.0 | 5.6 | 14.0 | 24.1 | 38.5 | 16.7 |
| 77.5 to 79.9 | 0.4 | 2.2 | 5.9 | 9.1 | 15.3 | 6.5 |
| 79.9 to 82.4 | 1.2 | 5.4 | 14.1 | 26.3 | 42.1 | 17.6 |
| 82.4 to 84.8 | 3.2 | 12.2 | 32.6 | 61.1 | 94.3 | 40.0 |
| 84.8 to 87.2 | 2.2 | 7.7 | 21.3 | 36.6 | 58.2 | 24.7 |
| 87.2 to 89.6 | 0.2 | 0.9 | 2.8 | 5.5 | 7.8 | 3.4 |
| 89.6 to 92.1 | 0.6 | 2.4 | 6.7 | 12.5 | 19.1 | 8.1 |
| 92.1 to 94.5 | 0.1 | 0.3 | 0.8 | 1.7 | 2.5 | 1.1 |

These are the peaks of the mean spectrum at 20 K. A peak is a bin, 1.21 meV wide, that stands over three combined standard errors above the dip between it and any higher one. The search starts after the first bin that lies wholly above 0.1 THz, and at most the ten highest are listed.

| Energy (meV) | THz | S (fm² per meV and atom) | Standard error of S over ten batches of directions |
| --- | --- | --- | --- |
| 6.7 | 1.61 | 0.0930 | ±0.0026 |
| 21.2 | 5.13 | 0.0459 | ±0.0007 |
| 27.3 | 6.59 | 0.0784 | ±0.0007 |
| 30.9 | 7.47 | 0.0544 | ±0.0008 |
| 34.5 | 8.35 | 0.0691 | ±0.0011 |
| 41.8 | 10.11 | 0.0297 | ±0.0004 |
| 61.2 | 14.79 | 0.0302 | ±0.0007 |
| 67.2 | 16.26 | 0.0460 | ±0.0005 |
| 75.7 | 18.31 | 0.0243 | ±0.0005 |
| 83.0 | 20.06 | 0.0515 | ±0.0008 |

## Ordering F1-37

The phonons are the learned potential's, from a supercell of 2940 atoms. In each of 40 shells of Q, 0.25 1/Å thick, 100 vectors were drawn at random. The table gives S(Q, E) in thousandths of fm² per meV and atom, averaged over ranges of Q in 1/Å. Empty rows are skipped. Below the optical modes the scattering comes from few of the vectors, and is the least sure. Warming fills the low modes, but its thermal factor also weakens every one-phonon line, so the warm spectrum can lie under the cold one at high energies.

| Energy (meV) | 20 K, Q 0 to 2 | 20 K, Q 2 to 4 | 20 K, Q 4 to 6 | 20 K, Q 6 to 8 | 20 K, Q 8 to 10 | 300 K, Q 2 to 10 |
| --- | --- | --- | --- | --- | --- | --- |
| 0.0 to 2.4 | 0.4 | 2.7 | 26.8 | 20.7 | 27.5 | 161.4 |
| 2.4 to 4.9 | 1.1 | 11.1 | 30.6 | 57.0 | 85.3 | 166.6 |
| 4.9 to 7.3 | 1.6 | 19.5 | 48.0 | 94.6 | 137.4 | 225.9 |
| 7.3 to 9.8 | 1.7 | 20.6 | 50.0 | 99.3 | 141.9 | 188.4 |
| 9.8 to 12.2 | 1.4 | 17.6 | 39.6 | 79.5 | 113.5 | 125.9 |
| 12.2 to 14.7 | 1.0 | 12.2 | 28.8 | 59.4 | 84.7 | 76.8 |
| 14.7 to 17.1 | 0.9 | 11.1 | 26.1 | 50.9 | 71.7 | 58.8 |
| 17.1 to 19.6 | 1.0 | 10.4 | 25.5 | 50.0 | 69.3 | 51.1 |
| 19.6 to 22.0 | 1.3 | 11.3 | 28.9 | 53.8 | 75.9 | 52.0 |
| 22.0 to 24.4 | 0.6 | 4.4 | 11.3 | 21.3 | 31.2 | 20.3 |
| 24.4 to 26.9 | 1.4 | 13.4 | 36.0 | 64.1 | 91.7 | 55.6 |
| 26.9 to 29.3 | 1.8 | 17.0 | 42.2 | 74.3 | 110.0 | 64.0 |
| 29.3 to 31.8 | 1.8 | 16.6 | 42.0 | 74.5 | 108.0 | 60.9 |
| 31.8 to 34.2 | 2.0 | 14.7 | 38.6 | 73.6 | 98.7 | 54.7 |
| 34.2 to 36.7 | 1.4 | 9.7 | 24.6 | 46.0 | 61.8 | 33.9 |
| 36.7 to 39.1 | 0.7 | 5.4 | 13.1 | 24.6 | 39.0 | 18.8 |
| 39.1 to 41.6 | 0.5 | 3.7 | 9.8 | 18.0 | 27.7 | 12.9 |
| 41.6 to 44.0 | 0.7 | 5.6 | 14.6 | 24.9 | 35.0 | 17.5 |
| 44.0 to 46.4 | 0.6 | 3.2 | 7.4 | 14.8 | 21.3 | 9.8 |
| 46.4 to 48.9 | 1.1 | 6.1 | 13.5 | 25.2 | 38.1 | 17.2 |
| 48.9 to 51.3 | 0.1 | 0.4 | 1.0 | 1.3 | 2.7 | 1.1 |
| 58.7 to 61.1 | 0.2 | 3.9 | 10.1 | 16.5 | 25.6 | 11.6 |
| 61.1 to 63.6 | 0.4 | 5.9 | 16.4 | 31.3 | 41.5 | 19.6 |
| 63.6 to 66.0 | 0.7 | 8.9 | 23.8 | 40.2 | 60.9 | 27.4 |
| 66.0 to 68.4 | 0.8 | 9.4 | 24.6 | 43.6 | 66.9 | 29.4 |
| 68.4 to 70.9 | 0.9 | 9.1 | 23.8 | 41.1 | 64.2 | 28.0 |
| 70.9 to 73.3 | 0.6 | 4.9 | 12.6 | 21.9 | 34.1 | 14.7 |
| 73.3 to 75.8 | 0.9 | 5.8 | 14.5 | 25.5 | 42.0 | 17.4 |
| 75.8 to 78.2 | 0.9 | 4.8 | 12.0 | 20.2 | 31.8 | 13.6 |
| 78.2 to 80.7 | 0.4 | 2.0 | 5.4 | 8.9 | 14.4 | 6.1 |
| 80.7 to 83.1 | 2.1 | 8.6 | 23.0 | 42.7 | 66.7 | 27.7 |
| 83.1 to 85.6 | 3.0 | 11.0 | 30.1 | 54.7 | 86.1 | 35.5 |
| 85.6 to 88.0 | 1.2 | 4.3 | 11.7 | 20.2 | 31.1 | 13.0 |
| 88.0 to 90.4 | 0.0 | 0.0 | 0.0 | 0.0 | 0.1 | 0.0 |
| 90.4 to 92.9 | 0.8 | 3.2 | 9.1 | 17.0 | 25.3 | 10.7 |
| 92.9 to 95.3 | 0.1 | 0.4 | 0.9 | 2.0 | 3.2 | 1.2 |

These are the peaks of the mean spectrum at 20 K. A peak is a bin, 1.22 meV wide, that stands over three combined standard errors above the dip between it and any higher one. The search starts after the first bin that lies wholly above 0.1 THz, and at most the ten highest are listed.

| Energy (meV) | THz | S (fm² per meV and atom) | Standard error of S over ten batches of directions |
| --- | --- | --- | --- |
| 7.9 | 1.92 | 0.0841 | ±0.0016 |
| 20.2 | 4.88 | 0.0473 | ±0.0005 |
| 26.3 | 6.35 | 0.0858 | ±0.0010 |
| 29.9 | 7.24 | 0.0607 | ±0.0012 |
| 33.6 | 8.13 | 0.0652 | ±0.0008 |
| 42.2 | 10.20 | 0.0248 | ±0.0006 |
| 61.7 | 14.92 | 0.0339 | ±0.0008 |
| 65.4 | 15.81 | 0.0364 | ±0.0004 |
| 69.1 | 16.70 | 0.0403 | ±0.0005 |
| 83.7 | 20.24 | 0.0505 | ±0.0006 |

## Limits

The bars cover the sampling alone. Incoherent scattering, absorption, scattering by several phonons and the modes' widths are left out, as is which Q and E an instrument can reach. With the force constants interpolated between the supercell's own wave vectors, ordering F1-14 has imaginary modes down to 0.49i THz, which are left out of any sum that meets them. At q = (0, 0, 1/2) in the conventional cell's reciprocal axes, interpolation gives 0.49i THz, and a supercell that holds that wave vector gives 0.67 THz. So that mode is an artefact of the interpolation. False softness tends to overstate the atoms' thermal motion, and makes other values that hang on the lowest modes less sure. With the force constants interpolated between the supercell's own wave vectors, ordering F1-3 has imaginary modes down to 0.75i THz, which are left out of any sum that meets them. At q = (0, 0, 1/2) in the conventional cell's reciprocal axes, interpolation gives 0.75i THz, and a supercell that holds that wave vector gives 0.68 THz. So that mode is an artefact of the interpolation. False softness tends to overstate the atoms' thermal motion, and makes other values that hang on the lowest modes less sure. With the force constants interpolated between the supercell's own wave vectors, ordering F1-37 has imaginary modes down to 0.77i THz, which are left out of any sum that meets them. At q = (0, 0, 1/2) in the conventional cell's reciprocal axes, interpolation gives 0.77i THz, and a supercell that holds that wave vector gives 0.65 THz. So that mode is an artefact of the interpolation. False softness tends to overstate the atoms' thermal motion, and makes other values that hang on the lowest modes less sure. No separate long-range electric term is added to the phonons, so the splitting of longitudinal from transverse optical modes is missing at Γ and rough near it.
